# Thermal conductivity of the lattice: Fe3Si4Se12F, polymorph S1

The nominal charges in Fe3Si4Se12F are Fe +3, Si +4, Se -2 and F -1.

The phonons here are calculated in the learned interatomic potential that was used for the structure search.

Phonons carry heat in two ways. Each mode travels as a particle until it is scattered, which gives κ = Σ c·v·v·τ/V from its heat capacity c, group velocity v and lifetime τ. Where branches lie closer together than their widths, heat also passes between them like a wave. That second part, the coherence, comes from the terms of the Green–Kubo formula that join two different branches at one wave vector, each weighted by a Lorentzian of their difference in frequency with the sum of their widths. It is negligible in simple crystals, but its share grows with temperature, and it can dominate in large or soft cells. Both need the modes' widths, and so the cubic part of the energy.

Polymorph S1's values are those of ordering S1 (P1, 20 atoms) alone. It stands for 100% of the weight at 300 K, which is its own and that of any other orderings that weren't calculated and are assigned to it. It is periodic, so disorder among the sites isn't included.

## Polymorph S1

The structure (20 atoms in the primitive cell) is at rest in the potential, and its harmonic constants come from a supercell of 1880 atoms.

### How anharmonic it is

Six supercells were drawn at each temperature from the harmonic phonons' own distribution of displacements, with zero-point motion and without modes under 0.3 THz. The measure is the rms of the force that the harmonic constants miss, over the rms of the whole force. The test's supercell is smaller than the phonons', and has harmonic constants of its own. Perturbation theory is taken here to be rough where that passes 0.4.

| T (K) | All atoms | F | Si | Fe | Se |
| --- | --- | --- | --- | --- | --- |
| 100 | 0.192 | 0.280 | 0.181 | 0.203 | 0.165 |
| 300 | 0.298 | 0.562 | 0.284 | 0.290 | 0.224 |
| 600 | 0.370 | 0.623 | 0.357 | 0.401 | 0.306 |

### Third-order force constants

Each atom of the primitive cell was moved by ±0.03 Å along each axis, together with each atom within 6.41 Å of it, in a supercell of 160 atoms. That took 34,272 supercells. From the force F on a third atom, Φ = −[F(+,+) − F(+,−) − F(−,+) + F(−,−)]/(4h²), where h is the step. The constants were kept for the 24,806 ordered sets of three atoms, the first in the primitive cell, that all lie within that range of one another. They should not depend on the order of the three, and averaging over the orders changed them by 0.42%. They should also sum to zero over any one atom, since moving the whole crystal costs nothing. The cut-off breaks that rule slightly, and restoring it changed them by 0.63%.

### Widths

A mode decays into two others, or merges with one, at a rate given by the golden rule, and its width is that rate over 2π. The sum runs over a mesh of 405 wave vectors, of which 112 are distinct, with tetrahedra for the conservation of energy. Natural isotopes add a width that doesn't depend on temperature. Widths here are full widths in THz, and a lifetime is τ = 1/(2π × width). These are the optical modes at Γ. The rule fails for a mode that is wider than its frequency, and overstates the isotopes' width in a flat branch. No separate long-range electric term is added to the phonons, so the splitting of longitudinal from transverse optical modes is missing at Γ and rough near it.

| Mode | THz | Width at 100 K | 300 K | 600 K | From isotopes | Lifetime at 300 K (ps) |
| --- | --- | --- | --- | --- | --- | --- |
| 4 | 0.41 | 0.0018 | 0.0056 | 0.0112 | 0.0000 | 28.4 |
| 5 | 0.47 | 0.0032 | 0.0100 | 0.0201 | 0.0000 | 15.9 |
| 6 | 0.71 | 0.0045 | 0.0145 | 0.0291 | 0.0000 | 11.0 |
| 7 | 0.77 | 0.0033 | 0.0113 | 0.0230 | 0.0000 | 14.0 |
| 8 | 0.80 | 0.0033 | 0.0109 | 0.0221 | 0.0000 | 14.6 |
| 9 | 0.92 | 0.0048 | 0.0154 | 0.0310 | 0.0001 | 10.3 |
| 10 | 1.17 | 0.0054 | 0.0169 | 0.0341 | 0.0002 | 9.29 |
| 11 | 1.21 | 0.0066 | 0.0206 | 0.0415 | 0.0005 | 7.54 |
| 12 | 1.36 | 0.0079 | 0.0251 | 0.0505 | 0.0003 | 6.26 |
| 13 | 1.47 | 0.0077 | 0.0281 | 0.0574 | 0.0001 | 5.65 |
| 14 | 1.61 | 0.0103 | 0.0330 | 0.0664 | 0.0007 | 4.73 |
| 15 | 1.83 | 0.0133 | 0.0436 | 0.0880 | 0.0008 | 3.58 |
| 16 | 2.03 | 0.0031 | 0.0099 | 0.0199 | 0.0002 | 15.8 |
| 17 | 2.14 | 0.0195 | 0.0639 | 0.1292 | 0.0008 | 2.46 |
| 18 | 2.31 | 0.0104 | 0.0380 | 0.0778 | 0.0008 | 4.10 |
| 19 | 2.77 | 0.0044 | 0.0159 | 0.0324 | 0.0008 | 9.52 |
| 20 | 2.83 | 0.0022 | 0.0076 | 0.0155 | 0.0015 | 17.5 |
| 21 | 2.88 | 0.0322 | 0.1046 | 0.2111 | 0.0019 | 1.49 |
| 22 | 3.15 | 0.0126 | 0.0409 | 0.0826 | 0.0003 | 3.86 |
| 23 | 3.37 | 0.0065 | 0.0203 | 0.0407 | 0.0014 | 7.34 |
| 24 | 3.38 | 0.0387 | 0.1441 | 0.2949 | 0.0080 | 1.05 |
| 25 | 3.42 | 0.0164 | 0.0602 | 0.1230 | 0.0010 | 2.60 |
| 26 | 3.62 | 0.0331 | 0.1019 | 0.2045 | 0.0047 | 1.49 |
| 27 | 4.00 | 0.0403 | 0.1201 | 0.2404 | 0.0032 | 1.29 |
| 28 | 4.04 | 0.0069 | 0.0233 | 0.0474 | 0.0015 | 6.42 |
| 29 | 4.09 | 0.0195 | 0.0698 | 0.1425 | 0.0165 | 1.84 |
| 30 | 4.19 | 0.0102 | 0.0304 | 0.0609 | 0.0195 | 3.19 |
| 31 | 4.80 | 0.0447 | 0.1291 | 0.2574 | 0.0063 | 1.18 |
| 32 | 4.87 | 0.0170 | 0.0504 | 0.1008 | 0.0030 | 2.98 |
| 33 | 5.11 | 0.0467 | 0.1348 | 0.2687 | 0.0003 | 1.18 |
| 34 | 5.16 | 0.0121 | 0.0374 | 0.0753 | 0.0014 | 4.11 |
| 35 | 5.96 | 0.0725 | 0.2201 | 0.4416 | 0.0080 | 0.698 |
| 36 | 6.01 | 0.0452 | 0.1273 | 0.2533 | 0.0253 | 1.04 |
| 37 | 6.14 | 0.0425 | 0.1192 | 0.2372 | 0.0041 | 1.29 |
| 38 | 6.24 | 0.0250 | 0.0766 | 0.1552 | 0.0083 | 1.88 |
| 39 | 6.36 | 0.0430 | 0.1329 | 0.2699 | 0.0135 | 1.09 |
| 40 | 6.60 | 0.0027 | 0.0096 | 0.0201 | 0.0336 | 3.68 |
| 41 | 6.64 | 0.0475 | 0.1276 | 0.2526 | 0.0290 | 1.02 |
| 42 | 6.87 | 0.0650 | 0.1729 | 0.3417 | 0.0056 | 0.892 |
| 43 | 6.95 | 0.0263 | 0.0739 | 0.1468 | 0.0026 | 2.08 |
| 44 | 7.15 | 0.0553 | 0.1510 | 0.3003 | 0.0223 | 0.919 |
| 45 | 7.39 | 0.0745 | 0.1947 | 0.3836 | 0.0116 | 0.772 |
| 46 | 7.51 | 0.0314 | 0.1122 | 0.2329 | 0.0423 | 1.03 |
| 47 | 8.54 | 0.0868 | 0.2151 | 0.4210 | 0.0007 | 0.738 |
| 48 | 8.78 | 0.0108 | 0.0310 | 0.0628 | 0.0057 | 4.33 |
| 49 | 10.73 | 0.0281 | 0.0890 | 0.1809 | 0.0000 | 1.79 |
| 50 | 10.97 | 0.0724 | 0.1843 | 0.3632 | 0.0524 | 0.672 |
| 51 | 11.00 | 0.0563 | 0.1406 | 0.2762 | 0.0215 | 0.982 |
| 52 | 11.05 | 0.0532 | 0.1500 | 0.3009 | 0.0145 | 0.967 |
| 53 | 11.36 | 0.0267 | 0.0763 | 0.1530 | 0.0005 | 2.07 |
| 54 | 12.47 | 0.0160 | 0.0401 | 0.0787 | 0.1108 | 1.05 |
| 55 | 14.31 | 0.0292 | 0.0634 | 0.1212 | 0.0317 | 1.67 |
| 56 | 14.43 | 0.0113 | 0.0260 | 0.0501 | 0.0315 | 2.77 |
| 57 | 14.96 | 0.0750 | 0.1449 | 0.2732 | 0.0136 | 1.00 |
| 58 | 15.38 | 0.0408 | 0.0787 | 0.1477 | 0.0053 | 1.89 |
| 59 | 16.04 | 0.0094 | 0.0209 | 0.0399 | 0.0170 | 4.20 |
| 60 | 27.15 | 0.0150 | 0.0189 | 0.0303 | 0.0135 | 4.92 |

Over the whole mesh at 300 K, with the branches numbered by frequency and the means weighted by heat capacity:

| Branch | Mean THz | Heat capacity (kJ/(m³ K)) | Mean speed (km/s) | Mean width (THz) | Particle conductivity (mW/(m K)) |
| --- | --- | --- | --- | --- | --- |
| 1 | 0.98 | 29.4 | 0.667 | 0.0311 | 93.6 |
| 2 | 1.25 | 29.4 | 0.998 | 0.0242 | 142.9 |
| 3 | 1.36 | 29.3 | 1.037 | 0.0217 | 109.6 |
| 4 | 1.49 | 29.4 | 1.015 | 0.0270 | 102.2 |
| 5 | 1.57 | 29.4 | 1.060 | 0.0263 | 104.2 |
| 6 | 1.64 | 29.4 | 1.103 | 0.0260 | 141.7 |
| 7 | 1.71 | 29.3 | 1.077 | 0.0264 | 154.1 |
| 8 | 1.79 | 29.3 | 1.098 | 0.0302 | 195.7 |
| 9 | 1.86 | 29.3 | 0.929 | 0.0310 | 94.8 |
| 10 | 1.95 | 29.3 | 0.872 | 0.0418 | 62.1 |
| 11 | 2.07 | 29.3 | 0.741 | 0.0374 | 40.7 |
| 12 | 2.17 | 29.2 | 0.954 | 0.0460 | 94.6 |
| 13 | 2.29 | 29.2 | 0.965 | 0.0456 | 89.7 |
| 14 | 2.39 | 29.2 | 1.224 | 0.0403 | 180.7 |
| 15 | 2.48 | 29.1 | 0.641 | 0.0525 | 24.6 |
| 16 | 2.68 | 29.1 | 1.005 | 0.0440 | 94.1 |
| 17 | 2.83 | 29.0 | 0.639 | 0.0613 | 18.8 |
| 18 | 3.02 | 29.0 | 1.133 | 0.0428 | 111.4 |
| 19 | 3.15 | 28.9 | 0.852 | 0.0544 | 109.5 |
| 20 | 3.30 | 28.8 | 0.773 | 0.0655 | 33.9 |
| 21 | 3.40 | 28.8 | 0.706 | 0.0734 | 99.5 |
| 22 | 3.50 | 28.8 | 1.065 | 0.0710 | 204.3 |
| 23 | 3.69 | 28.7 | 0.743 | 0.0575 | 23.2 |
| 24 | 3.83 | 28.6 | 0.723 | 0.1034 | 54.5 |
| 25 | 3.91 | 28.6 | 0.609 | 0.1104 | 20.6 |
| 26 | 4.12 | 28.5 | 0.872 | 0.0981 | 182.1 |
| 27 | 4.24 | 28.4 | 0.563 | 0.0815 | 21.8 |
| 28 | 4.32 | 28.4 | 0.604 | 0.0839 | 11.2 |
| 29 | 4.46 | 28.3 | 0.425 | 0.0720 | 5.1 |
| 30 | 4.55 | 28.3 | 0.661 | 0.0568 | 24.9 |
| 31 | 4.80 | 28.1 | 0.749 | 0.0836 | 48.5 |
| 32 | 4.94 | 28.0 | 0.734 | 0.0796 | 35.1 |
| 33 | 5.05 | 28.0 | 0.814 | 0.0938 | 19.2 |
| 34 | 5.66 | 27.6 | 0.555 | 0.1396 | 12.0 |
| 35 | 6.01 | 27.4 | 0.220 | 0.1355 | 0.7 |
| 36 | 6.12 | 27.3 | 0.236 | 0.1323 | 1.1 |
| 37 | 6.19 | 27.2 | 0.228 | 0.1383 | 1.0 |
| 38 | 6.30 | 27.2 | 0.197 | 0.1243 | 0.7 |
| 39 | 6.44 | 27.1 | 0.250 | 0.1354 | 2.6 |
| 40 | 6.55 | 27.0 | 0.365 | 0.0672 | 4.2 |
| 41 | 6.64 | 26.9 | 0.183 | 0.1108 | 0.6 |
| 42 | 6.77 | 26.8 | 0.192 | 0.1428 | 0.5 |
| 43 | 6.94 | 26.7 | 0.226 | 0.1255 | 1.0 |
| 44 | 7.09 | 26.6 | 0.344 | 0.1650 | 1.5 |
| 45 | 7.31 | 26.4 | 0.317 | 0.1977 | 1.5 |
| 46 | 7.51 | 26.2 | 0.400 | 0.1584 | 1.9 |
| 47 | 8.22 | 25.6 | 0.408 | 0.2580 | 1.0 |
| 48 | 8.61 | 25.3 | 0.305 | 0.0716 | 2.7 |
| 49 | 11.04 | 22.9 | 0.297 | 0.1975 | 1.9 |
| 50 | 11.55 | 22.4 | 0.801 | 0.1462 | 13.1 |
| 51 | 11.67 | 22.3 | 0.779 | 0.1472 | 12.3 |
| 52 | 12.15 | 21.7 | 1.167 | 0.1338 | 22.3 |
| 53 | 12.35 | 21.5 | 1.033 | 0.1307 | 17.9 |
| 54 | 12.64 | 21.2 | 0.721 | 0.1673 | 10.2 |
| 55 | 13.41 | 20.4 | 1.143 | 0.1472 | 26.0 |
| 56 | 13.69 | 20.1 | 1.141 | 0.1175 | 39.1 |
| 57 | 14.19 | 19.5 | 0.793 | 0.3144 | 11.9 |
| 58 | 14.42 | 19.3 | 0.900 | 0.1712 | 15.0 |
| 59 | 15.06 | 18.6 | 1.374 | 0.1053 | 47.3 |
| 60 | 26.74 | 7.7 | 0.453 | 0.3599 | 0.4 |

The heat capacity comes to 1.59 MJ/(m³ K), and the last column to 3.00 W/(m K). The mean mode moves at 0.72 km/s and has a width of 0.094 THz, against a mean spacing between branches of 27.16/60 = 0.45 THz. Weighted by the particle conductivity, the median speed is 2.20 km/s, the median lifetime 7.9 ps and the median mean free path 17 nm.

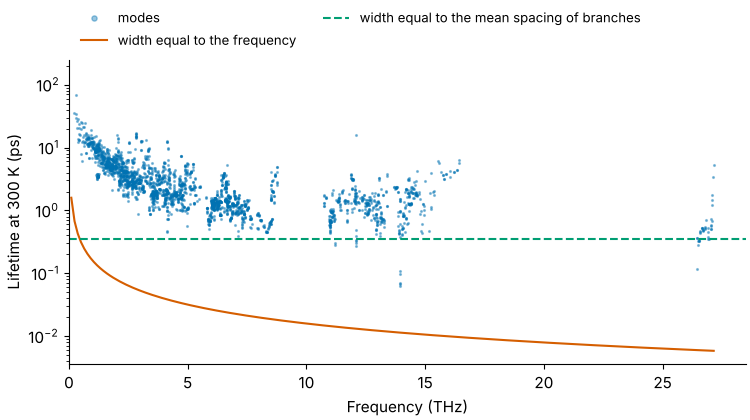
The lifetimes at 300 K of 2,500 modes of S1, picked at random from the mesh's distinct wave vectors. Modes below the dashed line overlap their neighbours, as do some above it where branches crowd. Below the solid line a mode would hardly oscillate, and none of those drawn lies there.

### The conductivity

Conductivities are in W/(m K). x, y and z are the Cartesian axes in which the conventional cell's unit vectors are a = (1.000, 0.001, 0.001), b = (−0.001, 1.000, 0.000), c = (−0.001, −0.037, 0.999).

| T (K) | xx | yy | zz | yz | xz | xy | Mean as particles | Mean between branches | Mean in total | Width ÷ frequency, capped at 100%, mean by heat capacity |
| --- | --- | --- | --- | --- | --- | --- | --- | --- | --- | --- |
| 50 | 33.459 | 3.821 | 1.041 | 0.049 | 0.021 | 0.015 | 12.751 | 0.023 | 12.774 | 0.2% |
| 100 | 20.963 | 1.837 | 0.490 | 0.019 | 0.013 | 0.010 | 7.700 | 0.063 | 7.763 | 0.5% |
| 150 | 15.168 | 1.232 | 0.338 | 0.011 | 0.010 | 0.007 | 5.489 | 0.090 | 5.579 | 0.8% |
| 200 | 11.977 | 0.943 | 0.270 | 0.008 | 0.008 | 0.006 | 4.288 | 0.109 | 4.397 | 1.1% |
| 300 | 8.529 | 0.663 | 0.211 | 0.004 | 0.005 | 0.004 | 2.999 | 0.135 | 3.135 | 1.6% |
| 400 | 6.671 | 0.527 | 0.188 | 0.002 | 0.004 | 0.003 | 2.310 | 0.152 | 2.462 | 2.2% |
| 500 | 5.502 | 0.447 | 0.178 | 0.001 | 0.003 | 0.003 | 1.878 | 0.165 | 2.043 | 2.7% |
| 600 | 4.698 | 0.396 | 0.174 | 0.001 | 0.003 | 0.002 | 1.582 | 0.175 | 1.756 | 3.2% |
| 750 | 3.873 | 0.347 | 0.174 | 0.000 | 0.002 | 0.002 | 1.279 | 0.186 | 1.465 | 4.0% |
| 900 | 3.311 | 0.317 | 0.177 | −0.001 | 0.002 | 0.002 | 1.073 | 0.195 | 1.268 | 4.8% |

At 300 K the principal values are 0.211, 0.663 and 8.53, and the terms between branches give 4% of the mean. From 300 to 600 K the mean goes as T to the power −0.84, where particles with a classical heat capacity would give −1. The value at 50 K hangs on few modes, and is the least sure.

With the heat capacity C, the mean conductivity gives the diffusivity κ/C, which sets how fast a change of temperature spreads, and the effusivity √(κC), which sets how much heat a surface takes up.

| T (K) | κ (W/(m K)) | C (MJ/(m³ K)) | Diffusivity (mm²/s) | Effusivity (W √s/(m² K)) |
| --- | --- | --- | --- | --- |
| 100 | 7.76 | 1.04 | 7.49 | 2840 |
| 300 | 3.13 | 1.59 | 1.97 | 2230 |
| 600 | 1.76 | 1.72 | 1.02 | 1740 |

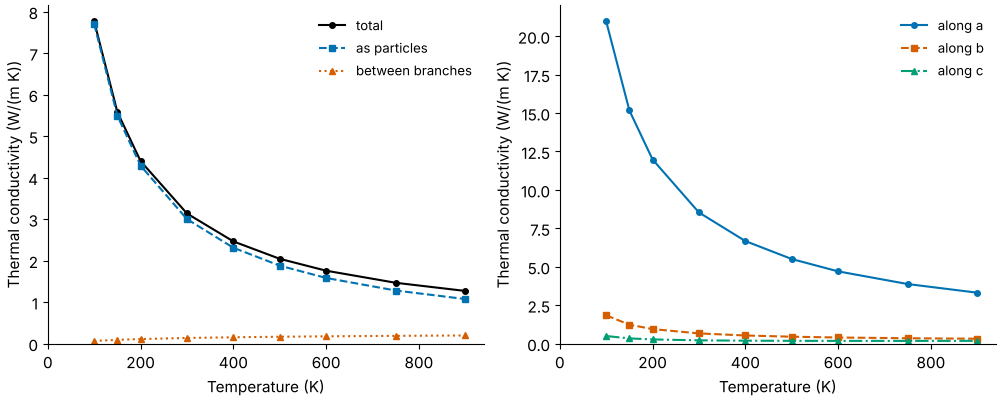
The lattice's thermal conductivity of S1, from the first run (on a mesh, with Lorentzian lines), as the mean over directions with its two parts (left), and in total along the conventional cell's axes (right).

### Which phonons carry it

| Frequency (THz) | Particle conductivity at 300 K (mW/(m K)) |
| --- | --- |
| 0.00 to 1.36 | 880.6 |
| 1.36 to 2.72 | 975.9 |
| 2.72 to 4.08 | 549.9 |
| 4.08 to 5.43 | 345.2 |
| 5.43 to 6.79 | 20.6 |
| 6.79 to 8.15 | 6.5 |
| 8.15 to 9.51 | 3.3 |
| 9.51 to 10.87 | 1.7 |
| 10.87 to 12.23 | 59.0 |
| 12.23 to 13.59 | 36.7 |
| 13.59 to 14.94 | 71.2 |
| 14.94 to 16.30 | 48.3 |
| 16.30 to 17.66 | 0.2 |
| 17.66 to 19.02 | 0.0 |
| 19.02 to 20.38 | 0.0 |
| 20.38 to 21.74 | 0.0 |
| 21.74 to 23.09 | 0.0 |
| 23.09 to 24.45 | 0.0 |
| 24.45 to 25.81 | 0.0 |
| 25.81 to 27.17 | 0.4 |

| Mean free path up to (nm) | Share of the particle conductivity |
| --- | --- |
| 0.48 | 0.3% |
| 0.96 | 1.2% |
| 1.9 | 3.6% |
| 3.9 | 10.7% |
| 7.7 | 25.6% |
| 15 | 44.4% |
| 31 | 69.7% |
| 62 | 97.0% |
| 124 | 99.8% |

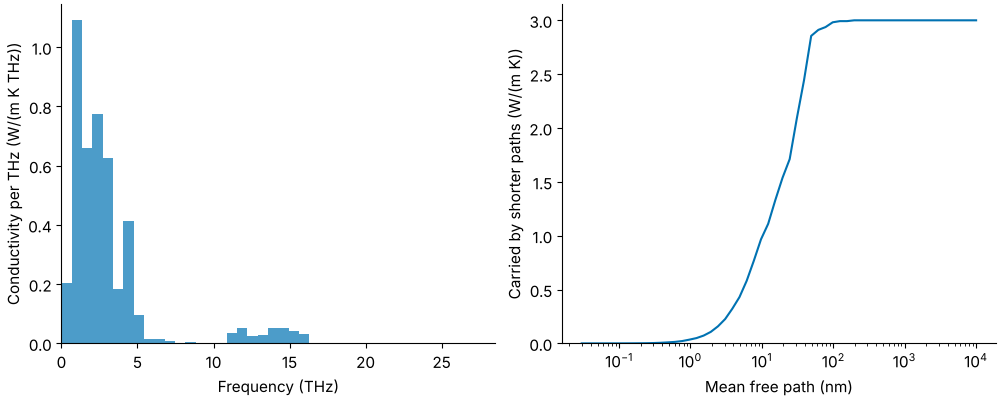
Which phonons of S1 carry the particle part of the conductivity at 300 K, by frequency (left) and accumulated over mean free path (right). Half of it comes from under 2.1 THz, and half from paths shorter than 17 nm.

Walls a distance L apart add a rate of about v/L to each mode. This is the mean conductivity with them, taking the terms between branches as unchanged, beside that of an isotopically pure crystal.

| T (K) | Large crystal | L = 10 nm | L = 30 nm | L = 100 nm | L = 1,000 nm | No isotopes |
| --- | --- | --- | --- | --- | --- | --- |
| 100 | 7.76 | 1.56 | 2.98 | 4.91 | 7.25 | 8.88 |
| 300 | 3.13 | 1.36 | 2.03 | 2.63 | 3.07 | 3.34 |
| 600 | 1.76 | 1.05 | 1.38 | 1.61 | 1.74 | 1.82 |

### Convergence

At 300 K, as means over directions in W/(m K):

| Run | Wave vectors | Range of the constants (Å) | As particles | Between branches | Total |
| --- | --- | --- | --- | --- | --- |
| Main | 405 | 6.41 | 2.999 | 0.135 | 3.135 |
| Coarser mesh | 132 | 6.41 | 2.546 | 0.155 | 2.701 |
| Coarser mesh and shorter range | 132 | 5.26 | 2.945 | 0.149 | 3.095 |

The runs' differences give an error bar on the mean at 300 K. Where the finer mesh gives more, what a mesh misses is taken to go as its spacing.

| Source | Arithmetic | Change (W/(m K)) |
| --- | --- | --- |
| Mesh, carried on to an endless one | (3.135 − 2.701)/(∛(405/132) − 1) | 0.958 |
| Range of the constants | 3.095 − 2.701 | 0.394 |

The root of the sum of their squares is 1.036 W/(m K).

A finite mesh misses the longest sound waves, and relaxation times treat collisions that keep the crystal momentum as if they resisted the flow. Both tend to make the value too low, and leaving out four-phonon scattering and defects makes it too high.

## The polymorph's values

At 300 K the mean is 3.1 ± 1.0 W/(m K). That bar is the mean's alone, and covers the mesh and the range of the third-order constants, but those constants weren't tested against DFT for S1. It doesn't cover the harmonic supercell's size, four-phonon scattering, the shift of frequencies with temperature or defects, which may matter more.

At 300 K S1 conducts 8.53, 0.663 and 0.212 W/(m K) along its conventional axes a, b and c. Half of its particle part comes from mean free paths under 17 nm, and grains of 30 nm would bring the mean down to 2.03 W/(m K).

The formula for the coherence counts beating within one layer, chain or molecular unit as flow, even where no force joins that unit to the next. So it can overstate the conductivity across weak bonds, and with it the mean, which the bar doesn't cover. In S1 a coarser mesh changes the value at 300 K by −14%, so it isn't converged to better than that. This is the lattice's part alone. If it is a metal, as in the DFT that relaxed it, the electrons carry heat too and scatter the phonons, and both are left out. The potential has no spins, so magnetic order, its heat capacity and its coupling to the lattice are left out. For F in S1 56% of the rms force isn't harmonic at 300 K, so that element's motion is rough from there. No separate long-range electric term is added to the phonons, so the splitting of longitudinal from transverse optical modes is missing at Γ and rough near it. The values are for a perfect crystal, and assume that the phase survives at each temperature.


